# Work function: Fr5Hg, polymorph S147

The slabs' levels are VASP's, in r²SCAN+rVV10.

Fr5Hg is treated as an alloy, with no charges.

## Set-up

The slabs are cut from polymorph S147, as DFT relaxed it. The slabs are those of the surface energies, with the same indices.

As it is calculated here, without spin or U, the crystal is a metal, so it has a work function and no band edges. That is the energy from the Fermi level to the vacuum just outside a face.

## The (0 1 −2) face

The slab has 48 atoms in 2 repeats of the crystal, and as cut is 17.0 Å thick. No thicker one was run in DFT.

This is VASP's electrostatic energy of an electron, averaged over planes, on the slab's own zero. Each pair is a height above the slab's middle in Å and the energy in eV.

```
−16.35 1.767; −15.85 1.767; −15.35 1.768; −14.85 1.768; −14.35 1.767; −13.85 1.766; −13.35 1.762; −12.85 1.752; −12.35 1.731; −11.85 1.685; −11.35 1.595; −10.85 1.422; −10.35 1.092; −9.85 0.397; −9.35 −1.352; −8.85 −3.648; −8.35 −4.527; −7.85 −3.253; −7.35 −1.067; −6.85 0.119; −6.35 0.374; −5.85 0.569; −5.35 0.544; −4.85 −0.585; −4.35 −2.719; −3.85 −4.341; −3.35 −4.282; −2.85 −2.579; −2.35 −0.767; −1.85 0.055; −1.35 0.717; −0.85 0.731; −0.35 −0.234; 0.15 −1.825; 0.65 −3.719; 1.15 −4.480; 1.65 −3.403; 2.15 −1.485; 2.65 −0.196; 3.15 0.572; 3.65 0.521; 4.15 0.142; 4.65 −0.214; 5.15 −1.647; 5.65 −3.643; 6.15 −4.603; 6.65 −3.551; 7.15 −1.374; 7.65 −0.035; 8.15 0.721; 8.65 1.392; 9.15 1.721; 9.65 1.837; 10.15 1.883; 10.65 1.903; 11.15 1.911; 11.65 1.915; 12.15 1.917; 12.65 1.918; 13.15 1.919; 13.65 1.919; 14.15 1.920; 14.65 1.920; 15.15 1.920; 15.65 1.921; 16.15 1.921
```

The vacuum level, read 1.5 Å from the cell's edge, is 1.768 eV below the slab and 1.920 above it. It changes by 0.000 eV over the next 0.7 Å inward.

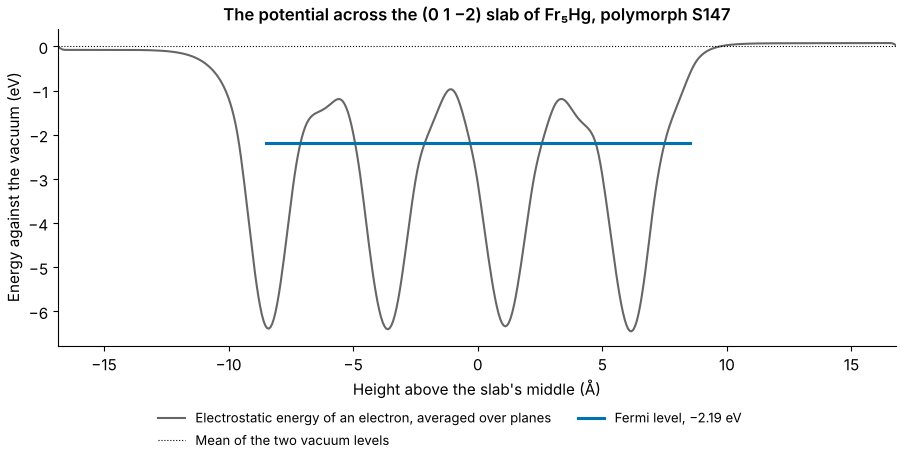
The potential across the (0 1 −2) slab in r²SCAN+rVV10, with its Fermi level.

At each point of the relaxation the driver returned the mean vacuum level and the Fermi level, in eV.

| Point | Vacuum | Fermi level | Difference |
| --- | --- | --- | --- |
| 1 | 1.848 | −0.342 | 2.190 |
| 2 | 1.844 | −0.343 | 2.187 |

```
 E-fermi :  -0.3432     XC(G=0):  -3.7596     alpha+bet : -2.2053
```

The slab's Fermi level is −0.343 eV, so its work function is 2.11 and 2.26 eV below and above.

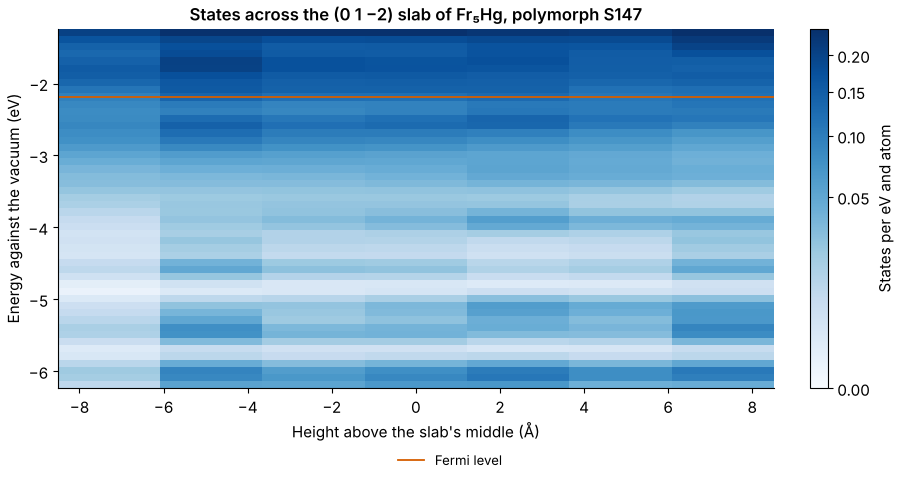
The density of states in slices across the (0 1 −2) slab in r²SCAN+rVV10, counting only what lies within the atoms' spheres, with each atom shared between its two nearest slices. It comes from a 6×1×1 mesh with each level broadened by a Gaussian of 0.1 eV, so edges are blurred and a wide band can show false dips. The colour scale is stretched at its low end, so that faint states show.

## The (1 1 −7) face

The slab has 72 atoms in 3 repeats of the crystal, and as cut is 9.3 Å thick. No thicker one was run in DFT.

This is VASP's electrostatic energy of an electron, averaged over planes, on the slab's own zero. Each pair is a height above the slab's middle in Å and the energy in eV.

```
−12.48 1.525; −11.98 1.525; −11.48 1.524; −10.98 1.524; −10.48 1.523; −9.98 1.520; −9.48 1.513; −8.98 1.500; −8.48 1.474; −7.98 1.421; −7.48 1.319; −6.98 1.120; −6.48 0.685; −5.98 −0.349; −5.48 −1.799; −4.98 −3.139; −4.48 −3.602; −3.98 −2.888; −3.48 −1.677; −2.98 −0.308; −2.48 0.729; −1.98 0.804; −1.48 −0.219; −0.98 −1.790; −0.48 −3.036; 0.02 −3.638; 0.52 −3.174; 1.02 −1.632; 1.52 0.009; 2.02 0.646; 2.52 0.203; 3.02 −0.619; 3.52 −1.559; 4.02 −2.528; 4.52 −3.153; 5.02 −2.892; 5.52 −1.798; 6.02 −0.335; 6.52 0.673; 7.02 1.108; 7.52 1.312; 8.02 1.418; 8.52 1.474; 9.02 1.503; 9.52 1.517; 10.02 1.523; 10.52 1.526; 11.02 1.528; 11.52 1.529; 12.02 1.529; 12.52 1.529
```

The vacuum level, read 1.5 Å from the cell's edge, is 1.524 eV below the slab and 1.529 above it. It changes by 0.002 eV over the next 0.7 Å inward.

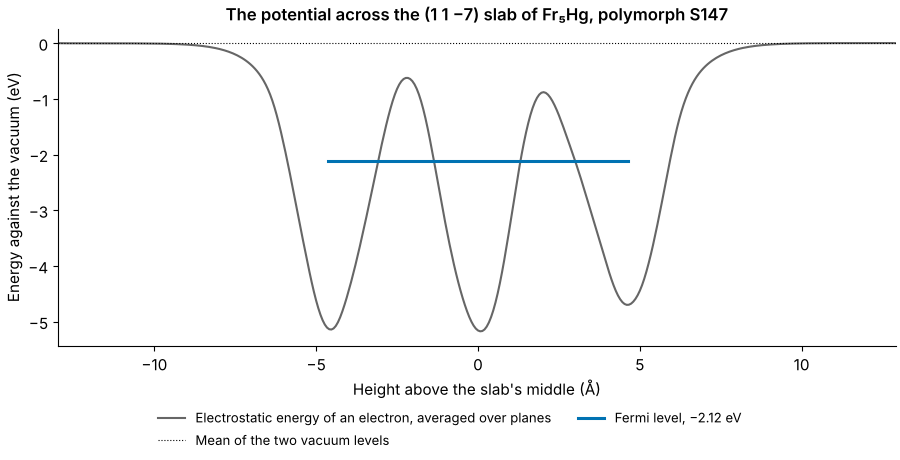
The potential across the (1 1 −7) slab in r²SCAN+rVV10, with its Fermi level.

```
 E-fermi :  -0.5910     XC(G=0):  -3.4842     alpha+bet : -1.8575
```

The slab's Fermi level is −0.591 eV, so its work function is 2.12 and 2.12 eV below and above.

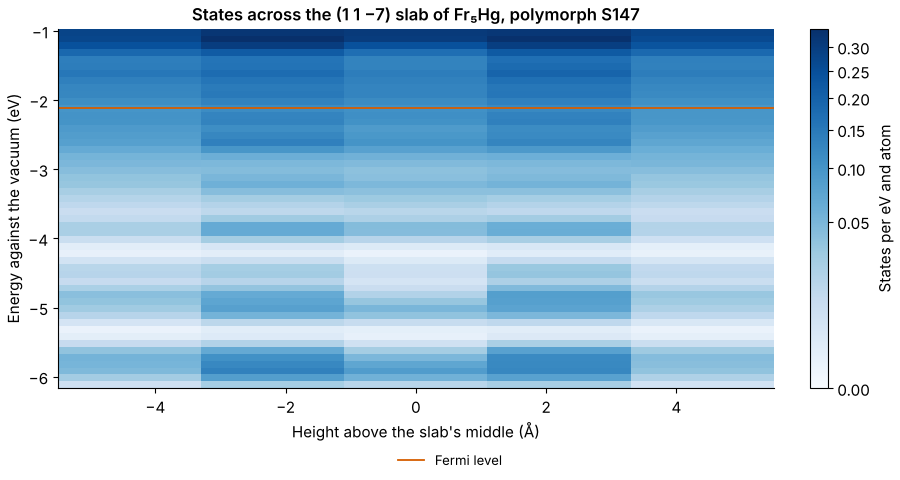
The density of states in slices across the (1 1 −7) slab in r²SCAN+rVV10, counting only what lies within the atoms' spheres, with each atom shared between its two nearest slices. It comes from a 3×1×1 mesh with each level broadened by a Gaussian of 0.1 eV, so edges are blurred and a wide band can show false dips. The colour scale is stretched at its low end, so that faint states show.

To test the mesh, the starting geometry of (0 1 −2) is run on 6×1×1 and on 9×2×1. The Fermi level and the planar averages, on each in turn:

```
 E-fermi :  -0.3417     XC(G=0):  -3.7793     alpha+bet : -2.2052

−15.35 1.771; −13.85 1.768; −12.35 1.721; −10.85 1.343; −9.35 −2.083; −7.85 −2.501; −6.35 0.522; −4.85 −0.777; −3.35 −4.174; −1.85 0.130; −0.35 −0.233; 1.15 −4.490; 2.65 −0.205; 4.15 0.242; 5.65 −3.626; 7.15 −1.399; 8.65 1.377; 10.15 1.887; 11.65 1.921; 13.15 1.925; 14.65 1.926

 E-fermi :  -0.3553     XC(G=0):  -3.7795     alpha+bet : -2.2052

−15.35 1.759; −13.85 1.756; −12.35 1.710; −10.85 1.333; −9.35 −2.090; −7.85 −2.496; −6.35 0.549; −4.85 −0.750; −3.35 −4.155; −1.85 0.155; −0.35 −0.211; 1.15 −4.474; 2.65 −0.184; 4.15 0.254; 5.65 −3.635; 7.15 −1.416; 8.65 1.360; 10.15 1.871; 11.65 1.906; 13.15 1.909; 14.65 1.911
```

The work function is 1.849 − (−0.342) = 2.191 eV on the first, and 1.835 − (−0.355) = 2.190 on the second.

## Result and limits

In r²SCAN+rVV10 the work function is 2.11 and 2.26 eV on the two sides of (0 1 −2) and 2.12 and 2.12 eV on the two sides of (1 1 −7). On (0 1 −2) a finer mesh changes it by 0.00 eV. Where a face was relaxed in DFT, its error bar adds that to its last step's change in quadrature, and leaves out the slab's thickness and the functional. The faces are clean and in vacuum. Water, adsorbates or another termination add dipoles, which would move these levels. Spin–orbit coupling is left out. (1 1 −7) is at PET-MAD's geometry, and has no error bar.
